# Electron–phonon coupling and superconductivity: SiMo3H22, polymorph S41

The nominal charges in SiMo3H22 are Si +4, Mo +6 and H -1.

## Electron–phonon coupling and superconductivity of SiMo3H22 in polymorph S41

Structure: S41 (P1), 52 atoms

Phonons scatter a metal's electrons between states at the Fermi level, and the strength λ of that scattering sets their extra mass and whether they pair. It is λ = N Σ ⟨|∂H/∂q|²⟩/ω², summed over the modes of a supercell, where N is its density of states for one spin, q is a mode's mass-weighted amplitude, and the mean is over pairs of states at the Fermi level.

The modes are sorted by frequency into groups. A group's modes are displaced together, each by A/ω with a random sign, so that the mean square change ΔH of the Hamiltonian is A² times the group's sum, apart from cross terms that average out over patterns of signs. A is set so that no atom moves by more than 0.04 Å. VASP calculates each arrangement forward and reversed. Its Hamiltonian is rebuilt among the states at rest within 2 eV of the Fermi level, from its levels and the overlaps of the smooth orbitals, and ΔH is half the difference of the two.

Gaussians stand for the Fermi surface, and their width is their standard deviation. S is the weighted sum of |ΔH|² over pairs of different states, and P their weight. Pairs that lie too close in wave vector for the supercell to tell apart have the rest of the weight, n² − P, where n is the mesh's own density of states. They take D, the variance of the states' own shifts. So the mean square is [S + (n² − P) D]/n², or S/P where P exceeds n².

The modes are those of the learned potential PET-MAD. The same runs correct their stiffness: r is DFT's restoring work on a group, −Σ F·u over the atoms' forces and displacements, over the potential's, which is A² for each mode. A group's coupling is then λ = N × mean square/(A² r), and its frequency is the potential's times √r.

### The density of states

The electron density of the primitive cell of 52 atoms was converged on a mesh of 6×6×1, in r²SCAN+rVV10:

```
ENCUT = 500
EDIFF = 5.199999999999999e-06
NBANDS = 115
ISMEAR = 0
SIGMA = 0.15
METAGGA = R2SCAN
LUSE_VDW = True
BPARAM = 11.95
CPARAM = 0.0093
ISYM = -1
```

```
       N       E                     dE             d eps       ncg     rms          rms(c)
DAV:   1    -0.332446315213E+03   -0.33245E+03   -0.25627E+01  6110   0.245E+01    0.111E+01
DAV:   2    -0.347168032489E+03   -0.14722E+02   -0.10567E+02  7430   0.341E+01    0.232E+01
DAV:   3    -0.324823370315E+03    0.22345E+02   -0.49916E+01  6880   0.218E+01    0.349E+00
DAV:   4    -0.326422799801E+03   -0.15994E+01   -0.31830E+00  6140   0.615E+00    0.248E+00
DAV:   5    -0.326451211803E+03   -0.28412E-01   -0.34491E-01  6970   0.329E+00    0.221E+00
DAV:   6    -0.326397752097E+03    0.53460E-01   -0.10598E-01  6770   0.231E+00    0.133E+00
DAV:   7    -0.326365852710E+03    0.31899E-01   -0.93981E-02  6770   0.158E+00    0.574E-01
DAV:   8    -0.326355524251E+03    0.10328E-01   -0.27106E-02  6680   0.117E+00    0.385E-01
DAV:   9    -0.326352524585E+03    0.29997E-02   -0.89639E-03  6580   0.615E-01    0.303E-01
DAV:  10    -0.326346207938E+03    0.63166E-02   -0.32658E-03  6690   0.359E-01    0.197E-01
DAV:  11    -0.326338265826E+03    0.79421E-02   -0.21696E-03  6370   0.357E-01    0.179E-01
DAV:  12    -0.326332807800E+03    0.54580E-02   -0.26897E-03  6310   0.274E-01    0.170E-01
DAV:  13    -0.326328465317E+03    0.43425E-02   -0.17035E-03  6310   0.294E-01    0.157E-01
DAV:  14    -0.326320857107E+03    0.76082E-02   -0.33369E-03  6640   0.428E-01    0.115E-01
DAV:  15    -0.326318284329E+03    0.25728E-02   -0.34200E-03  6040   0.242E-01    0.761E-02
DAV:  16    -0.326314668896E+03    0.36154E-02   -0.10726E-03  6470   0.233E-01    0.703E-02
DAV:  17    -0.326312097608E+03    0.25713E-02   -0.12413E-03  6060   0.211E-01    0.619E-02
DAV:  18    -0.326310937070E+03    0.11605E-02   -0.15840E-03  5720   0.182E-01    0.576E-02
DAV:  19    -0.326309475947E+03    0.14611E-02   -0.45468E-04  6230   0.158E-01    0.382E-02
DAV:  20    -0.326307640837E+03    0.18351E-02   -0.62803E-04  6430   0.205E-01    0.465E-02
DAV:  21    -0.326306778373E+03    0.86246E-03   -0.98701E-04  5060   0.130E-01    0.496E-02
DAV:  22    -0.326306121195E+03    0.65718E-03   -0.45734E-04  5550   0.131E-01    0.319E-02
DAV:  23    -0.326305694256E+03    0.42694E-03   -0.60448E-04  6080   0.136E-01    0.184E-02
DAV:  24    -0.326305521805E+03    0.17245E-03   -0.61373E-04  4600   0.915E-02    0.211E-02
DAV:  25    -0.326305509765E+03    0.12040E-04   -0.60197E-04  4040   0.600E-02    0.167E-02
DAV:  26    -0.326305520249E+03   -0.10484E-04   -0.18497E-04  3910   0.281E-02    0.175E-02
DAV:  27    -0.326305517022E+03    0.32276E-05   -0.57728E-06  3780   0.896E-03
   1 F= -.32630552E+03 E0= -.32629023E+03  d E =-.305734E-01
 E-fermi :  -0.5566
```

With that density and the kinetic-energy density held, the levels were found again on a mesh of 12×12×2, where the electrons fill them to −0.5198 eV. That mesh gives:

| Gaussians' width (eV) | States per eV, spin and cell at the Fermi level |
| --- | --- |
| 0.05 | 1.4974 |
| 0.1 | 1.4911 |
| 0.15 | 1.5357 |
| 0.2 | 1.6502 |
| 0.3 | 1.9389 |

With Gaussians of 0.1 eV, from −1 to +1 eV about the Fermi level in steps of 0.05 eV, it is:

```
5.944 5.678 5.329 4.976 4.754 4.728 4.809 4.821 4.637 4.273 3.850 3.483 3.198 2.952 2.684 2.362 2.014 1.722 1.551 1.494 1.491 1.480 1.435 1.382 1.381 1.469 1.601 1.679 1.666 1.655 1.800 2.164 2.655 3.099 3.385 3.524 3.601 3.703 3.895 4.197 4.537
```

λ and the Sommerfeld coefficient take the density of states at 0.05 eV, 0.058 per eV and atom, the narrowest width that agrees within a tenth with the 0.055 of the carriers' calculation, which interpolates the bands and smears them as at 300 K. Their difference is taken as its error, which that choice keeps under a tenth.

### The main supercell, of 104 atoms

Its vectors are 5.74, 5.74 and 39.67 Å long. The potential's phonons, in THz, are:

```
3.93i 1.41i 0.48i 0.51 0.53 0.70 0.88 0.97 1.14 1.35 1.43 1.45 1.64 1.72 1.77 1.82
1.92 2.09 2.11 2.12 2.17 2.19 2.22 2.38 2.38 2.41 2.48 2.53 2.60 2.61 2.69 2.72
2.78 2.79 2.84 2.86 2.94 2.94 2.99 3.12 3.12 3.14 3.15 3.18 3.22 3.27 3.40 3.47
3.48 3.52 3.53 3.56 3.57 3.59 3.60 3.65 3.70 3.71 3.75 3.85 3.86 3.92 3.93 3.93
3.95 3.98 3.99 4.00 4.11 4.13 4.17 4.24 4.24 4.26 4.27 4.34 4.36 4.38 4.38 4.41
4.41 4.42 4.43 4.46 4.49 4.50 4.51 4.51 4.55 4.57 4.62 4.64 4.67 4.73 4.74 4.75
4.77 4.79 4.84 4.89 4.89 4.90 4.93 4.94 4.96 5.00 5.08 5.18 5.18 5.27 5.28 5.32
5.34 5.37 5.38 5.40 5.47 5.48 5.58 5.60 5.61 5.62 5.62 5.65 5.66 5.67 5.76 5.78
5.82 5.87 5.90 6.00 6.20 6.20 6.25 6.33 6.37 6.40 6.42 6.43 6.51 6.53 6.64 6.68
6.70 6.73 6.74 6.78 6.85 6.85 6.92 6.92 6.96 7.05 7.12 7.14 7.18 7.27 7.31 7.33
7.36 7.42 7.42 7.49 7.50 7.53 7.64 7.65 7.74 7.81 7.81 7.81 7.86 7.98 8.01 8.02
8.04 8.05 8.10 8.10 8.13 8.22 8.24 8.27 8.29 8.41 8.41 8.41 8.43 8.59 8.63 8.67
8.85 8.88 8.93 8.94 8.95 8.98 9.05 9.08 9.17 9.19 9.20 9.33 9.43 9.56 9.57 9.60
9.63 9.78 9.78 10.12 10.31 10.33 10.52 10.70 10.85 10.90 10.96 11.06 11.38 15.14 15.38 16.51
16.73 17.26 17.92 20.17 20.35 20.43 20.56 20.68 20.73 20.74 20.77 21.89 21.95 22.03 22.18 22.27
22.29 22.41 22.53 25.18 25.22 25.39 25.44 25.70 25.80 25.87 25.93 25.97 26.16 26.48 26.69 26.75
26.84 27.03 27.10 31.94 31.97 32.20 33.07 54.63 54.72 54.88 54.90 55.02 55.03 55.73 55.91 67.08
67.26 67.42 67.61 129.64 129.74 129.83 129.95 130.29 130.32 130.40 130.47 130.49 130.49 130.52 130.54 130.57
130.62 130.63 130.64 130.66 130.70 130.70 130.74 130.77 130.77 130.77 130.78 130.79 130.81 130.82 130.83 130.89
130.95 130.96 131.07 131.12 131.23
```

| Group | Modes | From (THz) | To (THz) | Geometric mean (THz) | Share on H | Share on Si | Share on Mo |
| --- | --- | --- | --- | --- | --- | --- | --- |
| 1 | 20 | 0.51 | 2.22 | 1.40 | 0.90 | 0.02 | 0.08 |
| 2 | 95 | 2.38 | 5.48 | 3.94 | 0.80 | 0.02 | 0.19 |
| 3 | 103 | 5.58 | 11.38 | 7.71 | 0.79 | 0.09 | 0.12 |
| 4 | 42 | 15.14 | 33.07 | 23.10 | 0.98 | 0.00 | 0.01 |
| 5 | 46 | 54.63 | 131.23 | 106.11 | 1.00 | 0.00 | 0.00 |

At rest, on a 5×5×1 mesh of 13 distinct wave vectors, VASP gave the lines below. Each batch of displaced runs had its own run at rest, so n and P can differ in their last digits from those shown.

```
       N       E                     dE             d eps       ncg     rms          rms(c)
DAV:   1    -0.684704202148E+03   -0.68470E+03   -0.34868E+01 10320   0.343E+01    0.252E+01
DAV:   2    -0.757888504682E+03   -0.73184E+02   -0.19693E+02 11535   0.485E+01    0.495E+01
DAV:   3    -0.647573468606E+03    0.11032E+03   -0.76741E+01 10890   0.327E+01    0.937E+00
DAV:   4    -0.653326520536E+03   -0.57531E+01   -0.17637E+01  9630   0.939E+00    0.507E+00
DAV:   5    -0.653327195937E+03   -0.67540E-03   -0.17612E+00 10635   0.515E+00    0.440E+00
DAV:   6    -0.653048891051E+03    0.27830E+00   -0.51755E-01 10530   0.346E+00    0.249E+00
DAV:   7    -0.652930083975E+03    0.11881E+00   -0.28077E-01 10395   0.225E+00    0.152E+00
DAV:   8    -0.652839144350E+03    0.90940E-01   -0.14721E-01 10575   0.208E+00    0.862E-01
DAV:   9    -0.652826246710E+03    0.12898E-01   -0.53194E-02  9450   0.938E-01    0.652E-01
DAV:  10    -0.652793258762E+03    0.32988E-01   -0.10513E-02  9480   0.440E-01    0.432E-01
DAV:  11    -0.652756057682E+03    0.37201E-01   -0.80602E-03  9600   0.569E-01    0.389E-01
DAV:  12    -0.652737420961E+03    0.18637E-01   -0.96976E-03  9720   0.514E-01    0.361E-01
DAV:  13    -0.652713087835E+03    0.24333E-01   -0.48539E-03  9600   0.416E-01    0.289E-01
DAV:  14    -0.652678785098E+03    0.34303E-01   -0.10514E-02  9420   0.566E-01    0.261E-01
DAV:  15    -0.652662674587E+03    0.16111E-01   -0.13050E-02  9360   0.457E-01    0.197E-01
DAV:  16    -0.652651448891E+03    0.11226E-01   -0.75233E-03  9105   0.300E-01    0.131E-01
DAV:  17    -0.652634307150E+03    0.17142E-01   -0.37802E-03  9585   0.306E-01    0.110E-01
DAV:  18    -0.652625883766E+03    0.84234E-02   -0.56297E-03  9180   0.243E-01    0.113E-01
DAV:  19    -0.652621035490E+03    0.48483E-02   -0.36836E-03  8985   0.203E-01    0.109E-01
DAV:  20    -0.652611978462E+03    0.90570E-02   -0.16788E-03 10095   0.244E-01    0.821E-02
DAV:  21    -0.652604335281E+03    0.76432E-02   -0.27704E-03  9030   0.252E-01    0.899E-02
DAV:  22    -0.652602018910E+03    0.23164E-02   -0.43431E-03  7935   0.154E-01    0.778E-02
DAV:  23    -0.652599269890E+03    0.27490E-02   -0.90346E-04  9300   0.182E-01    0.633E-02
DAV:  24    -0.652597525365E+03    0.17445E-02   -0.14225E-03  9105   0.177E-01    0.461E-02
DAV:  25    -0.652596995327E+03    0.53004E-03   -0.21828E-03  8835   0.117E-01    0.392E-02
DAV:  26    -0.652596675433E+03    0.31989E-03   -0.10957E-03  6375   0.874E-02    0.320E-02
DAV:  27    -0.652596558193E+03    0.11724E-03   -0.72563E-04  6795   0.749E-02    0.242E-02
DAV:  28    -0.652596517735E+03    0.40458E-04   -0.37477E-04  6315   0.464E-02    0.199E-02
DAV:  29    -0.652596488559E+03    0.29176E-04   -0.11747E-04  6225   0.244E-02    0.150E-02
DAV:  30    -0.652596440324E+03    0.48235E-04   -0.25524E-05  6840   0.290E-02    0.894E-03
DAV:  31    -0.652596428775E+03    0.11550E-04   -0.29505E-05  6150   0.198E-02    0.743E-03
DAV:  32    -0.652596429643E+03   -0.86781E-06   -0.17320E-05  5775   0.786E-03
   1 F= -.65259643E+03 E0= -.65255251E+03  d E =-.878482E-01
 E-fermi :  -0.4860
```

The root mean square force is 0.026 eV/Å. The levels within 0.45 eV of the Fermi level, measured from it, are:

```
Γ: −0.035 0.067 0.068 0.302
(0, 0.2, 0): −0.401 −0.029 0.255
(0, 0.4, 0): −0.386 −0.108 0.059 0.095
(0.2, −0.4, 0): −0.447 0.084 0.145
(0.2, −0.2, 0): −0.305 0.403
(0.2, 0, 0): −0.401 −0.030 0.255
(0.2, 0.2, 0): −0.303 0.402
(0.2, 0.4, 0): −0.447 0.084 0.146
(0.4, −0.4, 0): −0.213 −0.169
(0.4, −0.2, 0): −0.447 0.083 0.144
(0.4, 0, 0): −0.386 −0.108 0.058 0.093
(0.4, 0.2, 0): −0.447 0.083 0.145
(0.4, 0.4, 0): −0.212 −0.167
```

With Gaussians of 0.15 eV this mesh has n = 3.6693 states per eV and spin, and its pairs of different states have the weight P = 10.3477 per eV².

As an example of the elements, these are the sizes in meV of pattern 1's ΔH among the levels nearest the Fermi level at Γ, which lie at −0.729, −0.727, −0.035, 0.067, 0.068 and 0.302 eV:

```
Group 1
   1.30    0.01    0.02    0.00    0.00    0.71
   0.01    1.35    0.01    0.00    0.00    0.58
   0.02    0.01    1.20    0.01    0.00    0.26
   0.00    0.00    0.01    1.55    0.00    0.02
   0.00    0.00    0.00    0.00    1.55    0.00
   0.71    0.58    0.26    0.02    0.00    1.25
Group 2
   2.60    0.03    0.82    2.94    0.49    1.61
   0.03    2.60    0.11    3.95    1.41    0.28
   0.82    0.11    0.20    0.90    0.43    0.02
   2.94    3.95    0.90    1.74    0.05    3.19
   0.49    1.41    0.43    0.05    1.51    0.81
   1.61    0.28    0.02    3.19    0.81    0.90
Group 3
   2.93    0.28    0.12    1.50    2.32    0.23
   0.28    3.22    0.90    1.05    0.06    3.41
   0.12    0.90    3.55    3.98    1.04    1.24
   1.50    1.05    3.98    4.36    0.03    0.19
   2.32    0.06    1.04    0.03    4.19    1.25
   0.23    3.41    1.24    0.19    1.25    4.55
Group 4
   1.29    0.46    0.68    1.23    0.76    0.92
   0.46    0.87    3.35    3.41    3.69    2.44
   0.68    3.35    1.30    2.82    0.68    0.38
   1.23    3.41    2.82    1.14    0.02    3.88
   0.76    3.69    0.68    0.02    1.05    3.10
   0.92    2.44    0.38    3.88    3.10    2.16
Group 5
   2.21    0.67    0.04    0.19    0.17    0.04
   0.67    1.59    0.02    0.05    0.08    0.03
   0.04    0.02    0.90    0.97    0.68    3.87
   0.19    0.05    0.97    1.10    0.73    0.02
   0.17    0.08    0.68    0.73    6.65    0.06
   0.04    0.03    3.87    0.02    0.06    1.55
```

Pattern 1. VASP's last line for each group, forward and then reversed:

```
   1 F= -.65259665E+03 E0= -.65255272E+03  d E =-.878547E-01
   1 F= -.65259577E+03 E0= -.65255183E+03  d E =-.878712E-01
   1 F= -.65259502E+03 E0= -.65255113E+03  d E =-.877746E-01
   1 F= -.65259510E+03 E0= -.65255112E+03  d E =-.879701E-01
   1 F= -.65259340E+03 E0= -.65254939E+03  d E =-.880233E-01
   1 F= -.65259429E+03 E0= -.65255044E+03  d E =-.877101E-01
   1 F= -.65258473E+03 E0= -.65254079E+03  d E =-.878950E-01
   1 F= -.65258392E+03 E0= -.65253998E+03  d E =-.878796E-01
   1 F= -.65243467E+03 E0= -.65239063E+03  d E =-.880940E-01
   1 F= -.65244964E+03 E0= -.65240586E+03  d E =-.875658E-01
```

| Group | A² (meV) | DFT's work (meV) | S (meV²/eV²) | D (meV²) | Mean square (meV²) | Its λ |
| --- | --- | --- | --- | --- | --- | --- |
| 1 | 0.0042 | 0.01 | 0.296 | 0.009 | 0.024 | 0.0917 |
| 2 | 0.0215 | 2.10 | 11.815 | 0.736 | 1.048 | 0.1582 |
| 3 | 0.0955 | 6.80 | 144.684 | 0.651 | 10.897 | 0.5320 |
| 4 | 0.4621 | 24.08 | 64.098 | 0.207 | 4.809 | 0.0249 |
| 5 | 6.7414 | 308.77 | 20.655 | 5.171 | 2.731 | 0.0012 |

Pattern 2. VASP's last line for each group, forward and then reversed:

```
   1 F= -.65259574E+03 E0= -.65255181E+03  d E =-.878500E-01
   1 F= -.65259675E+03 E0= -.65255283E+03  d E =-.878516E-01
   1 F= -.65259403E+03 E0= -.65255018E+03  d E =-.876955E-01
   1 F= -.65259547E+03 E0= -.65255146E+03  d E =-.880166E-01
   1 F= -.65259397E+03 E0= -.65254993E+03  d E =-.880910E-01
   1 F= -.65259533E+03 E0= -.65255153E+03  d E =-.876008E-01
   1 F= -.65258379E+03 E0= -.65253980E+03  d E =-.879833E-01
   1 F= -.65257873E+03 E0= -.65253481E+03  d E =-.878365E-01
   1 F= -.65252725E+03 E0= -.65248323E+03  d E =-.880316E-01
   1 F= -.65251748E+03 E0= -.65247366E+03  d E =-.876443E-01
```

| Group | A² (meV) | DFT's work (meV) | S (meV²/eV²) | D (meV²) | Mean square (meV²) | Its λ |
| --- | --- | --- | --- | --- | --- | --- |
| 1 | 0.0055 | 0.10 | 0.600 | 0.003 | 0.045 | 0.1322 |
| 2 | 0.0290 | 2.66 | 15.934 | 1.877 | 1.618 | 0.1811 |
| 3 | 0.0743 | 4.27 | 28.210 | 1.152 | 2.362 | 0.1483 |
| 4 | 0.5764 | 30.17 | 100.900 | 5.844 | 8.847 | 0.0367 |
| 5 | 3.2336 | 148.08 | 7.892 | 2.584 | 1.184 | 0.0011 |

Pattern 3. VASP's last line for each group, forward and then reversed:

```
   1 F= -.65259644E+03 E0= -.65255251E+03  d E =-.878537E-01
   1 F= -.65259616E+03 E0= -.65255221E+03  d E =-.879022E-01
   1 F= -.65259573E+03 E0= -.65255170E+03  d E =-.880540E-01
   1 F= -.65259494E+03 E0= -.65255113E+03  d E =-.876331E-01
   1 F= -.65259362E+03 E0= -.65254959E+03  d E =-.880549E-01
   1 F= -.65259452E+03 E0= -.65255067E+03  d E =-.876962E-01
   1 F= -.65258032E+03 E0= -.65253640E+03  d E =-.878296E-01
   1 F= -.65258521E+03 E0= -.65254123E+03  d E =-.879683E-01
   1 F= -.65234899E+03 E0= -.65230521E+03  d E =-.875528E-01
   1 F= -.65234717E+03 E0= -.65230314E+03  d E =-.880601E-01
```

| Group | A² (meV) | DFT's work (meV) | S (meV²/eV²) | D (meV²) | Mean square (meV²) | Its λ |
| --- | --- | --- | --- | --- | --- | --- |
| 1 | 0.0061 | −0.06 | 0.699 | 0.016 | 0.056 | 0.1474 |
| 2 | 0.0237 | 1.74 | 8.279 | 3.067 | 1.325 | 0.1814 |
| 3 | 0.0872 | 6.08 | 128.815 | 0.965 | 9.791 | 0.5238 |
| 4 | 0.5113 | 27.21 | 70.819 | 5.202 | 6.464 | 0.0303 |
| 5 | 10.8182 | 497.85 | 32.509 | 8.167 | 4.305 | 0.0012 |

Here N = 2 × 1.4974 = 2.9947 per eV, which is kept at every width. Averaged over the patterns:

| Group | r | Frequency times √r (THz) | λ at 0.05 eV | λ at 0.1 eV | λ at 0.15 eV | λ at 0.2 eV | λ at 0.3 eV |
| --- | --- | --- | --- | --- | --- | --- | --- |
| 1 | 0.185 | 0.60 | 0.0606 | 0.1167 | 0.1238 | 0.1228 | 0.1140 |
| 2 | 0.922 | 3.79 | 0.2234 | 0.1501 | 0.1736 | 0.2175 | 0.3112 |
| 3 | 0.642 | 6.17 | 0.2245 | 0.3853 | 0.4014 | 0.3730 | 0.2841 |
| 4 | 1.251 | 25.84 | 0.0203 | 0.0264 | 0.0306 | 0.0335 | 0.0365 |
| 5 | 0.997 | 105.96 | 0.0010 | 0.0009 | 0.0012 | 0.0013 | 0.0011 |
| Sum |  |  | 0.5298 | 0.6795 | 0.7305 | 0.7481 | 0.7469 |

### The small supercell, of 52 atoms

Its vectors are 4.06, 4.06 and 39.67 Å long. The potential's phonons, in THz, are:

```
0.49i 0.51 0.53 0.70 0.88 0.97 1.14 1.35 1.45 1.64 1.72 1.92 2.11 2.17 2.19 2.22
2.38 2.41 2.60 2.69 2.78 2.94 3.14 3.22 3.40 3.48 3.52 3.57 3.70 3.71 3.86 3.93
3.95 3.99 4.00 4.13 4.17 4.24 4.27 4.34 4.36 4.38 4.42 4.43 4.46 4.51 4.55 4.73
4.74 4.77 4.79 4.89 4.90 4.93 5.18 5.27 5.29 5.33 5.38 5.48 5.61 5.61 5.66 5.78
5.82 5.89 6.00 6.20 6.25 6.33 6.40 6.42 6.43 6.53 6.64 6.72 6.74 6.78 6.85 6.92
6.96 7.05 7.18 7.36 7.42 7.49 7.52 7.74 7.80 7.86 8.01 8.04 8.05 8.10 8.22 8.24
8.29 8.41 8.43 8.59 8.63 8.95 9.17 9.57 10.33 10.52 10.69 10.84 11.05 11.38 16.73 17.92
20.68 20.73 20.74 20.77 22.27 22.29 22.41 22.53 25.18 25.39 26.48 26.69 26.75 26.83 27.03 27.09
32.20 33.07 54.63 54.88 55.74 55.92 67.26 67.61 129.64 129.74 130.29 130.32 130.40 130.47 130.49 130.54
130.62 130.64 130.66 130.74 130.77 130.77 130.78 130.95 131.12
```

| Group | Modes | From (THz) | To (THz) | Geometric mean (THz) | Share on H | Share on Si | Share on Mo |
| --- | --- | --- | --- | --- | --- | --- | --- |
| 1 | 15 | 0.51 | 2.22 | 1.29 | 0.86 | 0.02 | 0.11 |
| 2 | 43 | 2.38 | 5.38 | 4.00 | 0.82 | 0.03 | 0.15 |
| 3 | 51 | 5.48 | 11.38 | 7.48 | 0.78 | 0.08 | 0.14 |
| 4 | 20 | 16.73 | 33.07 | 23.84 | 0.99 | 0.00 | 0.01 |
| 5 | 23 | 54.63 | 131.12 | 106.14 | 1.00 | 0.00 | 0.00 |

At rest, on a 6×6×1 mesh of 18 distinct wave vectors, VASP gave the lines below. Each batch of displaced runs had its own run at rest, so n and P can differ in their last digits from those shown.

```
       N       E                     dE             d eps       ncg     rms          rms(c)
DAV:   1    -0.332446069690E+03   -0.33245E+03   -0.25626E+01  6110   0.245E+01    0.111E+01
DAV:   2    -0.347167187460E+03   -0.14721E+02   -0.10567E+02  7430   0.341E+01    0.232E+01
DAV:   3    -0.324823410315E+03    0.22344E+02   -0.49913E+01  6880   0.218E+01    0.349E+00
DAV:   4    -0.326422793995E+03   -0.15994E+01   -0.31830E+00  6140   0.615E+00    0.248E+00
DAV:   5    -0.326451204222E+03   -0.28410E-01   -0.34489E-01  6970   0.329E+00    0.221E+00
DAV:   6    -0.326397749438E+03    0.53455E-01   -0.10597E-01  6770   0.231E+00    0.133E+00
DAV:   7    -0.326365852226E+03    0.31897E-01   -0.93978E-02  6770   0.158E+00    0.574E-01
DAV:   8    -0.326355523868E+03    0.10328E-01   -0.27109E-02  6680   0.117E+00    0.385E-01
DAV:   9    -0.326352524036E+03    0.29998E-02   -0.89663E-03  6580   0.615E-01    0.303E-01
DAV:  10    -0.326346207548E+03    0.63165E-02   -0.32654E-03  6690   0.359E-01    0.197E-01
DAV:  11    -0.326338264610E+03    0.79429E-02   -0.21698E-03  6370   0.357E-01    0.179E-01
DAV:  12    -0.326332807513E+03    0.54571E-02   -0.26890E-03  6310   0.274E-01    0.170E-01
DAV:  13    -0.326328467592E+03    0.43399E-02   -0.17030E-03  6310   0.294E-01    0.157E-01
DAV:  14    -0.326320856885E+03    0.76107E-02   -0.33373E-03  6640   0.428E-01    0.115E-01
DAV:  15    -0.326318284929E+03    0.25720E-02   -0.34200E-03  6040   0.242E-01    0.761E-02
DAV:  16    -0.326314669103E+03    0.36158E-02   -0.10724E-03  6470   0.233E-01    0.703E-02
DAV:  17    -0.326312096136E+03    0.25730E-02   -0.12411E-03  6060   0.211E-01    0.619E-02
DAV:  18    -0.326310928236E+03    0.11679E-02   -0.15819E-03  5730   0.182E-01    0.576E-02
DAV:  19    -0.326309472169E+03    0.14561E-02   -0.45699E-04  6220   0.158E-01    0.382E-02
DAV:  20    -0.326307639585E+03    0.18326E-02   -0.62750E-04  6430   0.205E-01    0.465E-02
DAV:  21    -0.326306778748E+03    0.86084E-03   -0.98689E-04  5060   0.130E-01    0.496E-02
DAV:  22    -0.326306120517E+03    0.65823E-03   -0.45697E-04  5550   0.131E-01    0.318E-02
DAV:  23    -0.326305694003E+03    0.42651E-03   -0.60624E-04  6080   0.136E-01    0.184E-02
DAV:  24    -0.326305521454E+03    0.17255E-03   -0.61404E-04  4610   0.915E-02    0.212E-02
DAV:  25    -0.326305510025E+03    0.11429E-04   -0.60404E-04  4030   0.600E-02    0.167E-02
DAV:  26    -0.326305520442E+03   -0.10417E-04   -0.18332E-04  3910   0.280E-02    0.176E-02
DAV:  27    -0.326305517202E+03    0.32400E-05   -0.56786E-06  3780   0.893E-03
   1 F= -.32630552E+03 E0= -.32629023E+03  d E =-.305734E-01
 E-fermi :  -0.5566
```

The root mean square force is 0.033 eV/Å. The levels within 0.45 eV of the Fermi level, measured from it, are:

```
(0.083, −0.417, 0): −0.268 −0.226
(0.083, −0.25, 0): −0.442 0.007 0.397
(0.083, −0.083, 0): −0.220 0.113
(0.083, 0.083, 0): −0.221 0.112
(0.083, 0.25, 0): −0.442 0.007 0.396
(0.083, 0.417, 0): −0.268 −0.226
(0.25, −0.25, 0): −0.422 −0.361 −0.293 −0.191
(0.25, −0.083, 0): −0.440 0.006 0.397
(0.25, 0.083, 0): −0.440 0.007 0.396
(0.25, 0.25, 0): −0.423 −0.362 −0.294 −0.192
(0.417, −0.417, 0): 0.258 0.418
(0.417, −0.083, 0): −0.268 −0.225
(0.417, 0.083, 0): −0.268 −0.226
(0.417, 0.417, 0): 0.257 0.419
```

With Gaussians of 0.15 eV this mesh has n = 1.5249 states per eV and spin, and its pairs of different states have the weight P = 0.9412 per eV².

As an example of the elements, these are the sizes in meV of pattern 1's ΔH among the levels nearest the Fermi level at (0.083, 0.083, 0), which lie at −0.834, −0.619, −0.221, 0.112, 0.891 and 1.039 eV:

```
Group 1
   2.00    0.04    0.03    0.47    1.15    0.08
   0.04    2.00    0.04    2.48    0.37    0.05
   0.03    0.04    1.85    0.15    0.59    0.22
   0.47    2.48    0.15    1.85    0.19    0.88
   1.15    0.37    0.59    0.19    1.95    0.12
   0.08    0.05    0.22    0.88    0.12    1.90
Group 2
   1.85    0.51    2.01    1.83    0.27    0.97
   0.51    2.80    0.29    0.29    1.79    1.88
   2.01    0.29    7.90    0.52    0.56    0.41
   1.83    0.29    0.52    4.80    1.06    0.17
   0.27    1.79    0.56    1.06    2.15    0.16
   0.97    1.88    0.41    0.17    0.16    1.65
Group 3
   5.25    0.60    0.54    2.14    0.57    0.67
   0.60    5.25    0.94    1.49    1.20    0.24
   0.54    0.94    4.85    2.15    0.63    1.10
   2.14    1.49    2.15    6.55    0.16    1.57
   0.57    1.20    0.63    0.16    4.75    2.78
   0.67    0.24    1.10    1.57    2.78    4.80
Group 4
  10.10    2.29    1.79    2.99    3.86    3.17
   2.29   10.45    6.99    3.93    3.80    2.40
   1.79    6.99    6.30    6.32    2.30    6.00
   2.99    3.93    6.32    7.56    7.14    1.02
   3.86    3.80    2.30    7.14    1.51    5.94
   3.17    2.40    6.00    1.02    5.94    4.46
Group 5
   1.90    0.59    0.49    0.23    0.18    0.74
   0.59    1.45    0.00    0.79    0.24    0.80
   0.49    0.00    1.60    2.05    1.45    0.70
   0.23    0.79    2.05    3.85    0.12    1.82
   0.18    0.24    1.45    0.12    1.35    0.18
   0.74    0.80    0.70    1.82    0.18    0.65
```

Pattern 1. VASP's last line for each group, forward and then reversed:

```
   1 F= -.32630503E+03 E0= -.32628974E+03  d E =-.305798E-01
   1 F= -.32630570E+03 E0= -.32629042E+03  d E =-.305626E-01
   1 F= -.32630556E+03 E0= -.32629040E+03  d E =-.303216E-01
   1 F= -.32630399E+03 E0= -.32628856E+03  d E =-.308530E-01
   1 F= -.32630463E+03 E0= -.32628936E+03  d E =-.305383E-01
   1 F= -.32630482E+03 E0= -.32628951E+03  d E =-.306196E-01
   1 F= -.32628998E+03 E0= -.32627438E+03  d E =-.311945E-01
   1 F= -.32629551E+03 E0= -.32628052E+03  d E =-.299925E-01
   1 F= -.32625111E+03 E0= -.32623580E+03  d E =-.306269E-01
   1 F= -.32624449E+03 E0= -.32622922E+03  d E =-.305357E-01
```

| Group | A² (meV) | DFT's work (meV) | S (meV²/eV²) | D (meV²) | Mean square (meV²) | Its λ |
| --- | --- | --- | --- | --- | --- | --- |
| 1 | 0.0060 | 0.15 | 0.338 | 0.004 | 0.148 | 0.0321 |
| 2 | 0.0286 | 1.19 | 0.922 | 11.339 | 7.146 | 0.4037 |
| 3 | 0.0573 | 2.00 | 6.416 | 0.961 | 3.331 | 0.1063 |
| 4 | 1.0440 | 25.42 | 18.695 | 21.356 | 20.752 | 0.0239 |
| 5 | 5.0427 | 115.39 | 4.534 | 5.815 | 5.411 | 0.0016 |

Pattern 2. VASP's last line for each group, forward and then reversed:

```
   1 F= -.32630492E+03 E0= -.32628964E+03  d E =-.305613E-01
   1 F= -.32630583E+03 E0= -.32629054E+03  d E =-.305783E-01
   1 F= -.32630403E+03 E0= -.32628864E+03  d E =-.307799E-01
   1 F= -.32630524E+03 E0= -.32629005E+03  d E =-.303781E-01
   1 F= -.32630315E+03 E0= -.32628783E+03  d E =-.306231E-01
   1 F= -.32630359E+03 E0= -.32628832E+03  d E =-.305386E-01
   1 F= -.32629161E+03 E0= -.32627625E+03  d E =-.307255E-01
   1 F= -.32629258E+03 E0= -.32627735E+03  d E =-.304609E-01
   1 F= -.32625029E+03 E0= -.32623505E+03  d E =-.304778E-01
   1 F= -.32624586E+03 E0= -.32623052E+03  d E =-.306739E-01
```

| Group | A² (meV) | DFT's work (meV) | S (meV²/eV²) | D (meV²) | Mean square (meV²) | Its λ |
| --- | --- | --- | --- | --- | --- | --- |
| 1 | 0.0078 | 0.04 | 0.084 | 0.005 | 0.039 | 0.0065 |
| 2 | 0.0371 | 1.38 | 1.022 | 5.000 | 3.415 | 0.1487 |
| 3 | 0.1158 | 5.56 | 88.037 | 0.726 | 38.293 | 0.6051 |
| 4 | 1.0832 | 26.73 | 27.919 | 1.669 | 13.000 | 0.0144 |
| 5 | 5.0254 | 114.87 | 7.830 | 4.966 | 6.323 | 0.0019 |

Pattern 3. VASP's last line for each group, forward and then reversed:

```
   1 F= -.32630534E+03 E0= -.32629005E+03  d E =-.305737E-01
   1 F= -.32630539E+03 E0= -.32629011E+03  d E =-.305660E-01
   1 F= -.32630497E+03 E0= -.32628966E+03  d E =-.306385E-01
   1 F= -.32630495E+03 E0= -.32628969E+03  d E =-.305188E-01
   1 F= -.32630378E+03 E0= -.32628850E+03  d E =-.305644E-01
   1 F= -.32630454E+03 E0= -.32628924E+03  d E =-.305915E-01
   1 F= -.32629170E+03 E0= -.32627612E+03  d E =-.311606E-01
   1 F= -.32629657E+03 E0= -.32628154E+03  d E =-.300435E-01
   1 F= -.32625028E+03 E0= -.32623502E+03  d E =-.305355E-01
   1 F= -.32624594E+03 E0= -.32623062E+03  d E =-.306238E-01
```

| Group | A² (meV) | DFT's work (meV) | S (meV²/eV²) | D (meV²) | Mean square (meV²) | Its λ |
| --- | --- | --- | --- | --- | --- | --- |
| 1 | 0.0064 | 0.13 | 0.444 | 0.012 | 0.198 | 0.0405 |
| 2 | 0.0227 | 0.93 | 1.310 | 3.516 | 2.656 | 0.1890 |
| 3 | 0.0811 | 3.44 | 18.036 | 1.029 | 8.369 | 0.1888 |
| 4 | 0.8772 | 22.61 | 25.784 | 18.044 | 21.829 | 0.0299 |
| 5 | 5.0338 | 114.82 | 5.256 | 6.565 | 6.169 | 0.0018 |

Here N = 1 × 1.4974 = 1.4974 per eV, which is kept at every width. Averaged over the patterns:

| Group | r | Frequency times √r (THz) | λ at 0.05 eV | λ at 0.1 eV | λ at 0.15 eV | λ at 0.2 eV | λ at 0.3 eV |
| --- | --- | --- | --- | --- | --- | --- | --- |
| 1 | 1.142 | 1.37 | 0.0008 | 0.0050 | 0.0264 | 0.0430 | 0.0550 |
| 2 | 0.928 | 3.85 | 0.0423 | 0.2405 | 0.2471 | 0.1953 | 0.1597 |
| 3 | 0.818 | 6.77 | 0.0008 | 0.1216 | 0.3000 | 0.3217 | 0.2661 |
| 4 | 1.247 | 26.62 | 0.0056 | 0.0186 | 0.0227 | 0.0276 | 0.0324 |
| 5 | 0.993 | 105.79 | 0.0003 | 0.0013 | 0.0018 | 0.0017 | 0.0015 |
| Sum |  |  | 0.0497 | 0.3869 | 0.5980 | 0.5893 | 0.5147 |

### The coupling and the temperature

| Gaussians' width (eV) | States per eV and atom at the Fermi level | λ in 104 atoms, at a fixed density of states | λ in 52 atoms, at a fixed density of states |
| --- | --- | --- | --- |
| 0.05 | 0.0576 | 0.530 | 0.050 |
| 0.1 | 0.0574 | 0.679 | 0.387 |
| 0.15 | 0.0591 | 0.731 | 0.598 |
| 0.2 | 0.0635 | 0.748 | 0.589 |
| 0.3 | 0.0746 | 0.747 | 0.515 |

The main supercell's patterns give 0.808, 0.499 and 0.884 at 0.15 eV, and their mean is λ = 0.731. Each group's standard deviation over the patterns, as a share of its mean and pooled over the supercells, is 0.50, 0.40, 0.74, 0.28 and 0.07. Times its part of λ and over √3, these give 0.0359, 0.0397, 0.1713, 0.0049 and 0.0000, which in quadrature are the sampling error. The other errors are the difference from the smaller supercell, the average's largest change over the widths at which its mesh keeps half its density of states, and the density of states' error, given above:

| Sampling | Difference from the smaller cell, its sampling included | Gaussians' width in the average | In the density of states | In quadrature |
| --- | --- | --- | --- | --- |
| 0.179 | 0.132 | 0.201 | 0.038 | 0.302 |

At 47.99 K for each THz the groups' frequencies are 29, 182, 296, 1240 and 5085 K. Weighted by their parts of λ, their logarithmic mean is ω_log = 190 K and their root mean square is ω₂ = 403 K.

Allen and Dynes's formula is Tc = f₁ f₂ (ω_log/1.2) exp[−1.04 (1 + λ)/(λ − μ* (1 + 0.62 λ))], with f₁ = [1 + (λ/(2.46 (1 + 3.8 μ*)))^(3/2)]^(1/3) and f₂ = 1 + (ω₂/ω_log − 1) λ²/(λ² + (1.82 (1 + 6.3 μ*) ω₂/ω_log)²). It is zero where the denominator isn't positive. For μ* = 0.1 the denominator is 0.585, f₁ = 1.032 and f₂ = 1.015. In K, at λ and at the two ends of its bar:

| Coulomb repulsion μ*, a setting | At λ = 0.73 | At λ = 0.43 | At λ = 1.03 |
| --- | --- | --- | --- |
| 0 | 14.7 | 5.1 | 23.8 |
| 0.1 | 7.7 | 1.2 | 15.1 |
| 0.13 | 5.9 | 0.57 | 12.9 |
| 0.16 | 4.4 | 0.22 | 10.8 |

The electrons' heat capacity is γT, with γ = (π²k²/3) × 0.0576 per eV and atom × (1 + λ) = 0.235 mJ/K² for a mole of atoms.

The density's relative error, 0.052, moves both factors, and λ's other errors come to 0.300, so γ's bar is 0.136 × √(0.300² + [0.052 × (1 + 2λ)]²) = 0.044 mJ/K². The smaller supercell has ω_log = 255 K.

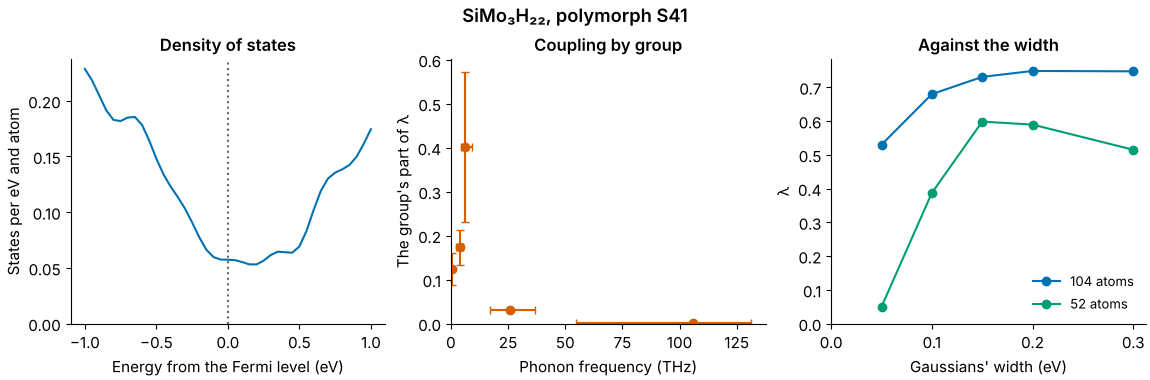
The density of states of both spins, with Gaussians of 0.1 eV (left). Each group of phonons' part of the coupling λ in the main supercell, with its range of frequencies and its sampling error (middle). The whole of λ against the width of the Gaussians that stand for the Fermi surface, at a fixed density of states (right).

### Limits

DFT's calculation of the vibrations finds an imaginary mode at Γ. A group's mean stiffness can't show one such mode, so it is taken as stable here.

So λ, the mean phonon, the Sommerfeld coefficient and the temperatures are all formal, for an undistorted metal without moments.

The strongest group's part scatters by 74% between patterns, pooled over the 6 patterns of both supercells. The main supercell's 3 can't average that out. So λ may be well off in either direction.

λ changes by over a quarter among the Gaussians' widths that were tried, on a mesh of 13 wave vectors. Its bar holds that change, and no finer mesh was tried.

The main supercell holds 2 of the phonons' wave vectors, and the smaller one Γ alone. In the smaller one, pairs of different states have 40% of the weight, against 77% in the main one, and the states' own shifts stand in for the rest.

The Coulomb repulsion μ* wasn't calculated, so the temperature is given for several settings, and always with the same mean phonon.

Every mode takes its group's mean correction to the stiffness, though the coupling itself softens the modes that couple most. Using the mean therefore tends to underestimate λ, which no bar covers.

The theory is isotropic and harmonic. Spin polarisation, spin fluctuations and spin–orbit coupling are left out, and no bar covers those or the functional's error.

Relaxed in PET-MAD the atoms moved by up to 0.61 Å, so its curvatures were taken at DFT's positions.

Modes that are imaginary or under 0.25 THz in PET-MAD, which need not be so in DFT, are left out: 3 of the supercell's 309.

### Wall time and hardware

Phonons by finite displacements in PET-MAD, supercells of 104 and 52 atoms: 218 s of wall time on 16 virtual x86-64 CPUs (AMD EPYC), loading included
VASP, r²SCAN+rVV10, 52 atoms on 144 wave vectors: 876 s of wall time on 60 virtual x86-64 CPUs
VASP, r²SCAN+rVV10, displaced supercell of 104 atoms on 13 wave vectors: a median of 816 s of wall time each over 30 runs, on 60 virtual x86-64 CPUs
VASP, r²SCAN+rVV10, displaced supercell of 52 atoms on 18 wave vectors: a median of 146 s of wall time each over 30 runs, on 60 virtual x86-64 CPUs

Further known sources of error: the size of the finite steps or strains.
